# Photoelasticity: TaTlRuO5, polymorph S9

The nominal charges in TaTlRuO5 are Ta +5, Tl +1, Ru +4 and O -2.

The modes are from r²SCAN+rVV10 with a Hubbard U of 3.64 eV on Ru, and the response to a field from HSE06, in our DFT code. The log of the vibrations tells of the spins and the U.

A strain changes the refractive indices. The photoelastic tensor p is the slope of the inverse of ε∞ against the strain.

The relaxed cell was strained in each of the six ways, in both senses, with the atoms held at their fractional places. The stress in GPa, positive in tension, and the forces in eV/Å are from r²SCAN+rVV10 with a Hubbard U of 3.64 eV on Ru on a mesh of 10×5×2 k-points. ε∞ is from HSE06 on a mesh of 6×3×2. Shears are engineering strains, and tensors are listed as xx, yy, zz, yz, xz and xy. Our DFT code returned:

```
strain xx +1%
stress 4.2554 1.1049 1.2612 0.0000 0.0000 0.0000
ε∞ 9.136831 8.477943 7.467049 0.000000 0.000011 0.000000
O1 -0.20949 0.00000 -0.00663
O2 -0.20949 0.00000 0.00663
O3 0.03585 0.00000 -0.00082
O4 -0.09836 0.00000 0.04673
O5 -0.00935 0.00000 -0.10570
O6 0.20949 0.00000 -0.00663
O7 0.26557 0.00000 -0.00265
O8 -0.09836 0.00000 -0.04673
O9 0.03585 0.00000 0.00082
O10 -0.00935 0.00000 0.10570
O11 -0.26557 0.00000 0.00265
O12 -0.26557 0.00000 -0.00265
O13 0.09836 0.00000 -0.04673
O14 -0.03585 0.00000 0.00082
O15 0.00935 0.00000 -0.10570
O16 0.26557 0.00000 0.00265
O17 0.20949 0.00000 0.00663
O18 -0.03585 0.00000 -0.00082
O19 0.09836 0.00000 0.04673
O20 0.00935 0.00000 0.10570
Ru1 0.01726 0.00000 0.00267
Ru2 0.01726 0.00000 -0.00267
Ru3 -0.01726 0.00000 -0.00267
Ru4 -0.01726 0.00000 0.00267
Ta1 -0.02182 0.00000 -0.00793
Ta2 -0.02182 0.00000 0.00793
Ta3 0.02182 0.00000 -0.00793
Ta4 0.02182 0.00000 0.00793
Tl1 -0.01504 0.00000 -0.04991
Tl2 -0.01504 0.00000 0.04991
Tl3 0.01504 0.00000 -0.04991
Tl4 0.01504 0.00000 0.04991

strain xx -1%
stress -4.6067 -1.1882 -1.3461 0.0000 0.0000 0.0000
ε∞ 9.379291 8.482652 7.605646 0.000000 -0.000019 0.000000
O1 0.21485 0.00000 0.00231
O2 0.21485 0.00000 -0.00231
O3 -0.03926 0.00000 0.00348
O4 0.10052 0.00000 -0.05168
O5 0.01607 0.00000 0.12403
O6 -0.21485 0.00000 0.00231
O7 -0.27578 0.00000 0.00126
O8 0.10052 0.00000 0.05168
O9 -0.03926 0.00000 -0.00348
O10 0.01607 0.00000 -0.12403
O11 0.27578 0.00000 -0.00126
O12 0.27578 0.00000 0.00126
O13 -0.10052 0.00000 0.05168
O14 0.03926 0.00000 -0.00348
O15 -0.01607 0.00000 0.12403
O16 -0.27578 0.00000 -0.00126
O17 -0.21485 0.00000 -0.00231
O18 0.03926 0.00000 0.00348
O19 -0.10052 0.00000 -0.05168
O20 -0.01607 0.00000 -0.12403
Ru1 -0.02159 0.00000 -0.00212
Ru2 -0.02159 0.00000 0.00212
Ru3 0.02159 0.00000 0.00212
Ru4 0.02159 0.00000 -0.00212
Ta1 0.02402 0.00000 0.00985
Ta2 0.02402 0.00000 -0.00985
Ta3 -0.02402 0.00000 0.00985
Ta4 -0.02402 0.00000 -0.00985
Tl1 0.01393 0.00000 0.05418
Tl2 0.01393 0.00000 -0.05418
Tl3 -0.01393 0.00000 0.05418
Tl4 -0.01393 0.00000 -0.05418

strain yy +1%
stress 1.0882 4.3168 1.6240 0.0000 0.0000 0.0000
ε∞ 9.312943 8.392247 7.486966 0.000000 -0.000002 0.000000
O1 -0.04595 0.00000 -0.02648
O2 -0.04595 0.00000 0.02648
O3 -0.04188 0.00000 0.06190
O4 0.03667 0.00000 -0.05767
O5 0.00014 0.00000 -0.02296
O6 0.04595 0.00000 -0.02648
O7 0.22207 0.00000 -0.09352
O8 0.03667 0.00000 0.05767
O9 -0.04188 0.00000 -0.06190
O10 0.00014 0.00000 0.02296
O11 -0.22207 0.00000 0.09352
O12 -0.22207 0.00000 -0.09352
O13 -0.03667 0.00000 0.05767
O14 0.04188 0.00000 -0.06190
O15 -0.00014 0.00000 -0.02296
O16 0.22207 0.00000 0.09352
O17 0.04595 0.00000 0.02648
O18 0.04188 0.00000 0.06190
O19 -0.03667 0.00000 -0.05767
O20 -0.00014 0.00000 0.02296
Ru1 0.01080 0.00000 -0.01693
Ru2 0.01080 0.00000 0.01693
Ru3 -0.01080 0.00000 0.01693
Ru4 -0.01080 0.00000 -0.01693
Ta1 -0.19664 0.00000 -0.08675
Ta2 -0.19664 0.00000 0.08675
Ta3 0.19664 0.00000 -0.08675
Ta4 0.19664 0.00000 0.08675
Tl1 0.00076 0.00000 0.00307
Tl2 0.00076 0.00000 -0.00307
Tl3 -0.00076 0.00000 0.00307
Tl4 -0.00076 0.00000 -0.00307

strain yy -1%
stress -1.2056 -4.6361 -1.7394 0.0000 0.0000 0.0000
ε∞ 9.188189 8.588119 7.586297 0.000000 0.000015 0.000000
O1 0.04955 0.00000 0.02183
O2 0.04955 0.00000 -0.02183
O3 0.04900 0.00000 -0.07718
O4 -0.04601 0.00000 0.07128
O5 0.00463 0.00000 0.01864
O6 -0.04955 0.00000 0.02183
O7 -0.24991 0.00000 0.10027
O8 -0.04601 0.00000 -0.07128
O9 0.04900 0.00000 0.07718
O10 0.00463 0.00000 -0.01864
O11 0.24991 0.00000 -0.10027
O12 0.24991 0.00000 0.10027
O13 0.04601 0.00000 -0.07128
O14 -0.04900 0.00000 0.07718
O15 -0.00463 0.00000 0.01864
O16 -0.24991 0.00000 -0.10027
O17 -0.04955 0.00000 -0.02183
O18 -0.04900 0.00000 -0.07718
O19 0.04601 0.00000 0.07128
O20 -0.00463 0.00000 -0.01864
Ru1 -0.01347 0.00000 0.01800
Ru2 -0.01347 0.00000 -0.01800
Ru3 0.01347 0.00000 -0.01800
Ru4 0.01347 0.00000 0.01800
Ta1 0.22128 0.00000 0.10178
Ta2 0.22128 0.00000 -0.10178
Ta3 -0.22128 0.00000 0.10178
Ta4 -0.22128 0.00000 -0.10178
Tl1 -0.00342 0.00000 0.00047
Tl2 -0.00342 0.00000 -0.00047
Tl3 0.00342 0.00000 0.00047
Tl4 0.00342 0.00000 -0.00047

strain zz +1%
stress 1.2451 1.6244 3.1622 0.0000 0.0000 0.0000
ε∞ 9.154539 8.343345 7.407800 0.000000 -0.000004 0.000000
O1 -0.04256 0.00000 -0.09487
O2 -0.04256 0.00000 0.09487
O3 0.01441 0.00000 0.00346
O4 -0.08790 0.00000 0.08379
O5 -0.00651 0.00000 -0.02282
O6 0.04256 0.00000 -0.09487
O7 0.00223 0.00000 -0.01712
O8 -0.08790 0.00000 -0.08379
O9 0.01441 0.00000 -0.00346
O10 -0.00651 0.00000 0.02282
O11 -0.00223 0.00000 0.01712
O12 -0.00223 0.00000 -0.01712
O13 0.08790 0.00000 -0.08379
O14 -0.01441 0.00000 -0.00346
O15 0.00651 0.00000 -0.02282
O16 0.00223 0.00000 0.01712
O17 0.04256 0.00000 0.09487
O18 -0.01441 0.00000 0.00346
O19 0.08790 0.00000 0.08379
O20 0.00651 0.00000 0.02282
Ru1 0.02326 0.00000 -0.04201
Ru2 0.02326 0.00000 0.04201
Ru3 -0.02326 0.00000 0.04201
Ru4 -0.02326 0.00000 -0.04201
Ta1 0.14480 0.00000 0.07286
Ta2 0.14480 0.00000 -0.07286
Ta3 -0.14480 0.00000 0.07286
Ta4 -0.14480 0.00000 -0.07286
Tl1 -0.01924 0.00000 -0.06890
Tl2 -0.01924 0.00000 0.06890
Tl3 0.01924 0.00000 -0.06890
Tl4 0.01924 0.00000 0.06890

strain zz -1%
stress -1.3625 -1.7384 -3.3676 0.0000 0.0000 0.0000
ε∞ 9.354194 8.633378 7.675152 0.000000 -0.000001 0.000000
O1 0.03988 0.00000 0.11641
O2 0.03988 0.00000 -0.11641
O3 -0.01823 0.00000 -0.00209
O4 0.09216 0.00000 -0.08611
O5 0.01109 0.00000 0.01691
O6 -0.03988 0.00000 0.11641
O7 -0.00663 0.00000 0.01785
O8 0.09216 0.00000 0.08611
O9 -0.01823 0.00000 0.00209
O10 0.01109 0.00000 -0.01691
O11 0.00663 0.00000 -0.01785
O12 0.00663 0.00000 0.01785
O13 -0.09216 0.00000 0.08611
O14 0.01823 0.00000 0.00209
O15 -0.01109 0.00000 0.01691
O16 -0.00663 0.00000 -0.01785
O17 -0.03988 0.00000 -0.11641
O18 0.01823 0.00000 -0.00209
O19 -0.09216 0.00000 -0.08611
O20 -0.01109 0.00000 -0.01691
Ru1 -0.02592 0.00000 0.04356
Ru2 -0.02592 0.00000 -0.04356
Ru3 0.02592 0.00000 -0.04356
Ru4 0.02592 0.00000 0.04356
Ta1 -0.14149 0.00000 -0.05557
Ta2 -0.14149 0.00000 0.05557
Ta3 0.14149 0.00000 -0.05557
Ta4 0.14149 0.00000 0.05557
Tl1 0.01719 0.00000 0.07388
Tl2 0.01719 0.00000 -0.07388
Tl3 -0.01719 0.00000 0.07388
Tl4 -0.01719 0.00000 -0.07388

strain yz +2%
stress -0.0475 -0.1094 -0.1158 3.2735 0.0000 0.0000
ε∞ 9.248827 8.483049 7.532011 -0.049260 0.000003 0.000000
O1 -0.00192 -0.13416 -0.00431
O2 -0.00192 0.13416 0.00431
O3 0.00515 0.16315 -0.00827
O4 -0.00756 -0.18970 0.00949
O5 0.00301 -0.04509 -0.00284
O6 0.00192 -0.13416 -0.00431
O7 -0.00162 -0.10798 0.00366
O8 -0.00756 0.18970 -0.00949
O9 0.00515 -0.16315 0.00827
O10 0.00301 0.04509 0.00284
O11 0.00162 0.10798 -0.00366
O12 0.00162 -0.10798 0.00366
O13 0.00756 0.18970 -0.00949
O14 -0.00515 -0.16315 0.00827
O15 -0.00301 -0.04509 -0.00284
O16 -0.00162 0.10798 -0.00366
O17 0.00192 0.13416 0.00431
O18 -0.00515 0.16315 -0.00827
O19 0.00756 -0.18970 0.00949
O20 -0.00301 0.04509 0.00284
Ru1 -0.00246 -0.02540 0.00018
Ru2 -0.00246 0.02540 -0.00018
Ru3 0.00246 0.02540 -0.00018
Ru4 0.00246 -0.02540 0.00018
Ta1 -0.00017 0.01289 0.00725
Ta2 -0.00017 -0.01289 -0.00725
Ta3 0.00017 0.01289 0.00725
Ta4 0.00017 -0.01289 -0.00725
Tl1 -0.00090 -0.03215 0.00517
Tl2 -0.00090 0.03215 -0.00517
Tl3 0.00090 -0.03215 0.00517
Tl4 0.00090 0.03215 -0.00517

strain yz -2%
stress -0.0475 -0.1094 -0.1158 -3.2735 0.0000 0.0000
ε∞ 9.248809 8.483050 7.532009 0.049260 0.000002 0.000000
O1 -0.00192 0.13416 -0.00431
O2 -0.00192 -0.13416 0.00431
O3 0.00515 -0.16315 -0.00827
O4 -0.00756 0.18970 0.00949
O5 0.00301 0.04509 -0.00284
O6 0.00192 0.13416 -0.00431
O7 -0.00162 0.10798 0.00366
O8 -0.00756 -0.18970 -0.00949
O9 0.00515 0.16315 0.00827
O10 0.00301 -0.04509 0.00284
O11 0.00162 -0.10798 -0.00366
O12 0.00162 0.10798 0.00366
O13 0.00756 -0.18970 -0.00949
O14 -0.00515 0.16315 0.00827
O15 -0.00301 0.04509 -0.00284
O16 -0.00162 -0.10798 -0.00366
O17 0.00192 -0.13416 0.00431
O18 -0.00515 -0.16315 -0.00827
O19 0.00756 0.18970 0.00949
O20 -0.00301 -0.04509 0.00284
Ru1 -0.00246 0.02540 0.00018
Ru2 -0.00246 -0.02540 -0.00018
Ru3 0.00246 -0.02540 -0.00018
Ru4 0.00246 0.02540 0.00018
Ta1 -0.00017 -0.01289 0.00725
Ta2 -0.00017 0.01289 -0.00725
Ta3 0.00017 -0.01289 0.00725
Ta4 0.00017 0.01289 -0.00725
Tl1 -0.00090 0.03215 0.00517
Tl2 -0.00090 -0.03215 -0.00517
Tl3 0.00090 0.03215 0.00517
Tl4 0.00090 -0.03215 -0.00517

strain xz +2%
stress -0.0857 -0.0409 -0.0837 0.0000 2.3312 0.0000
ε∞ 9.289165 8.493061 7.547245 0.000000 0.133443 0.000000
O1 -0.01016 0.00000 -0.07780
O2 0.01067 0.00000 -0.08356
O3 0.03300 0.00000 0.01751
O4 0.07230 0.00000 -0.11210
O5 -0.43236 0.00000 -0.00997
O6 -0.01067 0.00000 0.08356
O7 0.03038 0.00000 0.03320
O8 -0.05618 0.00000 -0.09189
O9 -0.04178 0.00000 0.00724
O10 0.43602 0.00000 -0.01139
O11 -0.03038 0.00000 -0.03320
O12 0.03678 0.00000 -0.03692
O13 -0.07230 0.00000 0.11210
O14 -0.03300 0.00000 -0.01751
O15 -0.43602 0.00000 0.01139
O16 -0.03678 0.00000 0.03692
O17 0.01016 0.00000 0.07780
O18 0.04178 0.00000 -0.00724
O19 0.05618 0.00000 0.09189
O20 0.43236 0.00000 0.00997
Ru1 -0.01450 0.00000 0.02017
Ru2 0.01407 0.00000 0.01774
Ru3 0.01450 0.00000 -0.02017
Ru4 -0.01407 0.00000 -0.01774
Ta1 0.09611 0.00000 0.16661
Ta2 -0.09661 0.00000 0.20110
Ta3 0.09661 0.00000 -0.20110
Ta4 -0.09611 0.00000 -0.16661
Tl1 -0.00110 0.00000 -0.00770
Tl2 0.00046 0.00000 -0.01300
Tl3 -0.00046 0.00000 0.01300
Tl4 0.00110 0.00000 0.00770

strain xz -2%
stress -0.0857 -0.0409 -0.0837 0.0000 -2.3312 0.0000
ε∞ 9.289165 8.493062 7.547245 0.000000 -0.133443 0.000000
O1 0.01067 0.00000 0.08356
O2 -0.01016 0.00000 0.07780
O3 -0.04178 0.00000 -0.00724
O4 -0.05618 0.00000 0.09189
O5 0.43602 0.00000 0.01139
O6 0.01016 0.00000 -0.07780
O7 -0.03678 0.00000 -0.03692
O8 0.07230 0.00000 0.11210
O9 0.03300 0.00000 -0.01751
O10 -0.43236 0.00000 0.00997
O11 0.03678 0.00000 0.03692
O12 -0.03038 0.00000 0.03320
O13 0.05618 0.00000 -0.09189
O14 0.04178 0.00000 0.00724
O15 0.43236 0.00000 -0.00997
O16 0.03038 0.00000 -0.03320
O17 -0.01067 0.00000 -0.08356
O18 -0.03300 0.00000 0.01751
O19 -0.07230 0.00000 -0.11210
O20 -0.43602 0.00000 -0.01139
Ru1 0.01407 0.00000 -0.01774
Ru2 -0.01450 0.00000 -0.02017
Ru3 -0.01407 0.00000 0.01774
Ru4 0.01450 0.00000 0.02017
Ta1 -0.09661 0.00000 -0.20111
Ta2 0.09611 0.00000 -0.16661
Ta3 -0.09611 0.00000 0.16661
Ta4 0.09661 0.00000 0.20111
Tl1 0.00046 0.00000 0.01300
Tl2 -0.00110 0.00000 0.00770
Tl3 0.00110 0.00000 -0.00770
Tl4 -0.00046 0.00000 -0.01300

strain xy +2%
stress -0.0590 -0.1113 -0.0473 0.0000 0.0000 1.6921
ε∞ 9.247091 8.477038 7.534386 0.000000 -0.000001 0.062379
O1 0.00478 -0.11078 -0.00481
O2 0.00478 -0.11078 0.00481
O3 0.00278 -0.14163 -0.00496
O4 -0.00255 0.13577 0.00194
O5 0.00188 -0.00616 -0.00201
O6 -0.00478 0.11078 -0.00481
O7 -0.01453 0.31841 0.00629
O8 -0.00255 0.13577 -0.00194
O9 0.00278 -0.14163 0.00496
O10 0.00188 -0.00616 0.00201
O11 0.01453 -0.31841 -0.00629
O12 0.01453 -0.31841 0.00629
O13 0.00255 -0.13577 -0.00194
O14 -0.00278 0.14163 0.00496
O15 -0.00188 0.00616 -0.00201
O16 -0.01453 0.31841 -0.00629
O17 -0.00478 0.11078 0.00481
O18 -0.00278 0.14163 -0.00496
O19 0.00255 -0.13577 0.00194
O20 -0.00188 0.00616 0.00201
Ru1 -0.00092 0.02263 0.00156
Ru2 -0.00092 0.02263 -0.00156
Ru3 0.00092 -0.02263 -0.00156
Ru4 0.00092 -0.02263 0.00156
Ta1 0.00816 -0.22833 0.01951
Ta2 0.00816 -0.22833 -0.01951
Ta3 -0.00816 0.22833 0.01951
Ta4 -0.00816 0.22833 -0.01951
Tl1 -0.00084 0.00525 0.00092
Tl2 -0.00084 0.00525 -0.00092
Tl3 0.00084 -0.00525 0.00092
Tl4 0.00084 -0.00525 -0.00092

strain xy -2%
stress -0.0590 -0.1113 -0.0473 0.0000 0.0000 -1.6921
ε∞ 9.247095 8.477038 7.534387 0.000000 0.000011 -0.062379
O1 0.00478 0.11078 -0.00481
O2 0.00478 0.11078 0.00481
O3 0.00278 0.14163 -0.00496
O4 -0.00255 -0.13577 0.00194
O5 0.00188 0.00616 -0.00201
O6 -0.00478 -0.11078 -0.00481
O7 -0.01453 -0.31841 0.00629
O8 -0.00255 -0.13577 -0.00194
O9 0.00278 0.14163 0.00496
O10 0.00188 0.00616 0.00201
O11 0.01453 0.31841 -0.00629
O12 0.01453 0.31841 0.00629
O13 0.00255 0.13577 -0.00194
O14 -0.00278 -0.14163 0.00496
O15 -0.00188 -0.00616 -0.00201
O16 -0.01453 -0.31841 -0.00629
O17 -0.00478 -0.11078 0.00481
O18 -0.00278 -0.14163 -0.00496
O19 0.00255 0.13577 0.00194
O20 -0.00188 -0.00616 0.00201
Ru1 -0.00092 -0.02263 0.00156
Ru2 -0.00092 -0.02263 -0.00156
Ru3 0.00092 0.02263 -0.00156
Ru4 0.00092 0.02263 0.00156
Ta1 0.00816 0.22833 0.01951
Ta2 0.00816 0.22833 -0.01951
Ta3 -0.00816 -0.22833 0.01951
Ta4 -0.00816 -0.22833 -0.01951
Tl1 -0.00084 -0.00525 0.00092
Tl2 -0.00084 -0.00525 -0.00092
Tl3 0.00084 0.00525 0.00092
Tl4 0.00084 0.00525 -0.00092
```

For the strain xx, ε∞ xx has the slope (9.136831 − 9.379291)/0.02 = -12.1230. The slope of the inverse is −ε∞⁻¹ (slope) ε∞⁻¹. Here and for the indices, ε∞ is the unstrained one of the permittivity's run, from a mesh of 9×4×2, whose xx, yy, zz, yz, xz and xy are 9.3102, 8.6685, 7.4673, 0.0000, 0.0000, 0.0000. With the light's pairs xx, yy, zz, yz, xz and xy as rows and the strains as columns, and averaged over the symmetry, p with the atoms held is:

```
 0.140  -0.072   0.115   0.000   0.000   0.000
 0.003   0.130   0.193   0.000   0.000   0.000
 0.124   0.089   0.240   0.000   0.000   0.000
 0.000   0.000   0.000   0.038   0.000   0.000
 0.000   0.000   0.000   0.000  -0.096   0.000
 0.000   0.000   0.000   0.000   0.000  -0.039
```

The strain's forces shift the atoms by the inverse of the force constants times those forces, and the Raman tensors turn the shifts into a further change of ε∞, 4π/V times their product. That adds:

```
-0.023   0.140   0.024   0.000   0.000   0.000
 0.065   0.049  -0.006   0.000   0.000   0.000
 0.223   0.082   0.050   0.000   0.000   0.000
 0.000   0.000   0.000   0.050   0.000   0.000
 0.000   0.000   0.000   0.000   0.070   0.000
 0.000   0.000   0.000   0.000   0.000  -0.019
```

So the whole tensor is:

```
 0.117   0.068   0.139   0.000   0.000   0.000
 0.068   0.179   0.187   0.000   0.000   0.000
 0.347   0.171   0.290   0.000   0.000   0.000
 0.000   0.000   0.000   0.088   0.000   0.000
 0.000   0.000   0.000   0.000  -0.026   0.000
 0.000   0.000   0.000   0.000   0.000  -0.058
```

The strain zz was repeated from a mesh of 9×4×2, which returned these values of ε∞ for its two senses:

```
9.215851 8.519859 7.352735 0.000000 0.000015 0.000000
9.417173 8.840954 7.597696 0.000000 0.000003 0.000000
```

Its largest entry is p₃₁ = 0.347. The entries with the atoms held miss the crystal's symmetry by up to 0.0000, the tests of the frequencies move the ions' part by up to 0.0002, and an error of 4% in every Raman tensor, half of the largest change that the finer mesh made in a tensor's square, by up to 0.0085. That repeat moves its column by up to 0.0207. In quadrature, and rounded up, that is ±0.023. The cutoff and the size of the strains weren't tested.

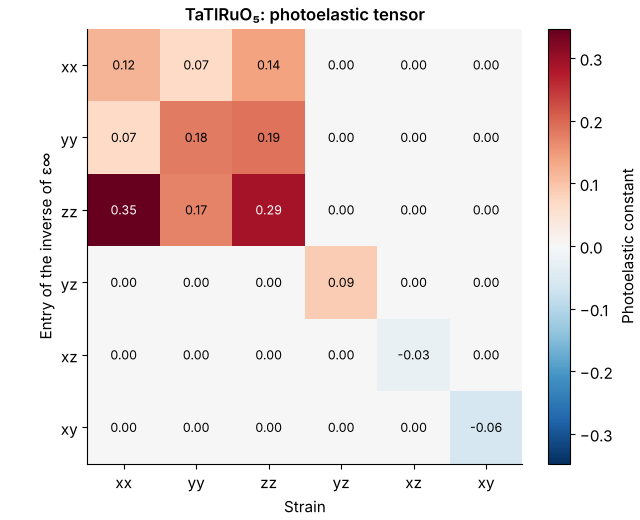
The photoelastic constants of polymorph S9 of TaTlRuO5, with the atoms free: the change of each entry of the inverse of ε∞ for each strain.

The same stresses and forces give the elastic constants in GPa, with the atoms free:

```
305.7   65.0   92.4    0.0    0.0    0.0
 65.0  335.0  149.6    0.0    0.0    0.0
 92.4  149.6  265.8    0.0    0.0    0.0
  0.0    0.0    0.0  122.7    0.0    0.0
  0.0    0.0    0.0    0.0   78.4    0.0
  0.0    0.0    0.0    0.0    0.0   51.7
```

Their inverse gives the strains for a pressure of 1 GPa as -0.2307, -0.1623, -0.2047, 0.0000, 0.0000, 0.0000%. Through p, ε∞ then changes by 0.05768, 0.06241 and 0.09325 along x, y and z, and over 2n that is 0.00945, 0.01060 and 0.01706 in the index for each GPa.

Sound bends light in proportion to n⁶p²/ρv³. The density ρ is 9823 kg/m³, and the speed v of a compression along each axis, taken as √(C/ρ) with that axis's own constant, is 5579, 5840 and 5202 m/s. With the light's polarisation as rows and the sound's direction as columns, the figures in 10⁻¹⁵ s³/kg are:

```
 6.47   1.90  11.36
 1.76  10.68  16.52
29.43   6.22  25.37
```

That leaves out the coupling to shear waves along an axis of low symmetry.

The error bars are numerical, and rounded up. They leave out the functional's own error, which is usually the larger, and all effects of temperature.

These are this log's own runs. The modes and the unstrained crystal's tensors are from those of the earlier logs, whose wall times name their builds.

```
Our DFT code, r²SCAN+rVV10+U with spin, the stress and forces of a strained cell: 32 atoms (Pnma at rest), 10×5×2 k-points, 500 eV, 14 s (median of 12 runs) on one NVIDIA H100 GPU
Our DFT code, HSE06 with spin, ε∞ of a strained cell: 32 atoms (Pnma at rest), 6×3×2 k-points, 500 eV, 7.5 min (median of 12 runs) on one NVIDIA H100 GPU
Our DFT code, HSE06 with spin, ε∞ of a strained cell, from a finer mesh: 32 atoms (Pnma at rest), 9×4×2 k-points, 500 eV, 13.4 min (median of 2 runs) on one NVIDIA H100 GPU
```
